# Thermoelectric transport: Cs5K5Rb6Tl5Au6Cl18F9, polymorph F1

The bands are VASP's, in r²SCAN, with a Hubbard U where the polymorph has one.

The nominal charges in Cs5K5Rb6Tl5Au6Cl18F9 are Cs +1, K +1, Rb +1, Tl +1, Au +1, Cl -1 and F -1.

## Thermoelectric transport in Cs5K5Rb6Tl5Au6Cl18F9 (F1)

The values are means over the orderings F1-1 (7%) and F1-176 (93%), by the shares that they stand for at 300 K. Each is treated as a perfect crystal, so the scattering by disorder among them is left out. The bands, and any rates of scattering, are those of the calculation of the carriers.

## Ordering F1-1

### From the bands alone

The Seebeck coefficient S is the mean entropy that a carrier takes with it, over its charge. It depends on how the time between collisions changes with energy, and not on its size, so with few carriers, all of one kind, the bands nearly settle it. Rigid bands are filled to each doping. Two simple models show how much it hangs on the scattering: one time for all carriers, and a rate in proportion to the density of states, as sound waves give. σ/τ is the conductivity for each second of that one time. A mean S is tr(σS)/tr σ, in which each direction counts by its conductivity, so off-diagonal terms can put it outside the three entries shown. The second model's rate can turn the sign of S, which is that model's doing and no prediction. Where heat excites about as many carriers as the doping gives, electrons and holes cancel in S, which then hangs on the gap and on the ratio of their times.

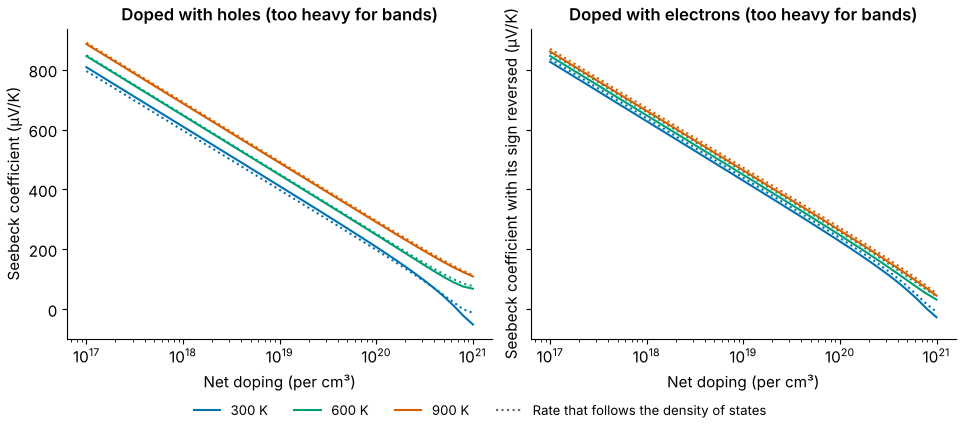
The Seebeck coefficient of ordering F1-1 of Cs5K5Rb6Tl5Au6Cl18F9 (F1) from its bands alone, for grains side by side. Solid lines give every carrier the same time between collisions, and dotted ones a rate of scattering in proportion to the density of states. Where the carriers are too heavy for bands, the values are only formal.

With holes, which are too heavy for band transport, so that these are formal values, BoltzTraP2's sums give the following, with S in μV/K:

| T (K) | Net doping per cm³ | Fermi level into the band (eV) | S xx | S yy | S zz | Mean S | Mean S in the second model | σ/τ (S/(m s)) |
| --- | --- | --- | --- | --- | --- | --- | --- | --- |
| 300 | 10¹⁷ | −0.215 | +815 | +806 | +796 | +809 | +796 | 1.54×10¹⁴ |
| 300 | 3×10¹⁷ | −0.186 | +721 | +711 | +702 | +714 | +701 | 4.63×10¹⁴ |
| 300 | 10¹⁸ | −0.155 | +617 | +607 | +598 | +610 | +597 | 1.54×10¹⁵ |
| 300 | 3×10¹⁸ | −0.127 | +522 | +513 | +503 | +515 | +503 | 4.62×10¹⁵ |
| 300 | 10¹⁹ | −0.095 | +418 | +408 | +399 | +411 | +399 | 1.53×10¹⁶ |
| 300 | 3×10¹⁹ | −0.067 | +322 | +313 | +303 | +315 | +304 | 4.51×10¹⁶ |
| 300 | 10²⁰ | −0.033 | +214 | +205 | +196 | +208 | +198 | 1.41×10¹⁷ |
| 300 | 3×10²⁰ | +0.001 | +107 | +98 | +90 | +101 | +98 | 3.46×10¹⁷ |
| 300 | 10²¹ | +0.066 | −41 | −84 | −30 | −51 | −12 | 3.72×10¹⁷ |
| 600 | 10¹⁷ | −0.462 | +848 | +827 | +863 | +846 | +848 | 7.94×10¹³ |
| 600 | 3×10¹⁷ | −0.405 | +753 | +732 | +769 | +751 | +753 | 2.38×10¹⁴ |
| 600 | 10¹⁸ | −0.342 | +649 | +628 | +665 | +647 | +650 | 7.93×10¹⁴ |
| 600 | 3×10¹⁸ | −0.286 | +555 | +533 | +570 | +552 | +555 | 2.38×10¹⁵ |
| 600 | 10¹⁹ | −0.223 | +451 | +429 | +467 | +449 | +451 | 7.88×10¹⁵ |
| 600 | 3×10¹⁹ | −0.165 | +356 | +334 | +372 | +354 | +356 | 2.33×10¹⁶ |
| 600 | 10²⁰ | −0.101 | +250 | +227 | +270 | +249 | +252 | 7.41×10¹⁶ |
| 600 | 3×10²⁰ | −0.036 | +152 | +124 | +182 | +151 | +158 | 1.92×10¹⁷ |
| 600 | 10²¹ | +0.063 | +59 | +2 | +139 | +68 | +77 | 3.87×10¹⁷ |
| 900 | 10¹⁷ | −0.719 | +878 | +852 | +933 | +886 | +890 | 5.48×10¹³ |
| 900 | 3×10¹⁷ | −0.634 | +783 | +758 | +839 | +791 | +796 | 1.64×10¹⁴ |
| 900 | 10¹⁸ | −0.541 | +679 | +654 | +735 | +687 | +692 | 5.47×10¹⁴ |
| 900 | 3×10¹⁸ | −0.455 | +585 | +559 | +640 | +593 | +597 | 1.64×10¹⁵ |
| 900 | 10¹⁹ | −0.362 | +481 | +455 | +537 | +489 | +494 | 5.45×10¹⁵ |
| 900 | 3×10¹⁹ | −0.276 | +386 | +360 | +443 | +394 | +399 | 1.62×10¹⁶ |
| 900 | 10²⁰ | −0.179 | +282 | +255 | +342 | +291 | +296 | 5.22×10¹⁶ |
| 900 | 3×10²⁰ | −0.086 | +186 | +157 | +255 | +198 | +204 | 1.43×10¹⁷ |
| 900 | 10²¹ | +0.041 | +85 | +53 | +177 | +110 | +114 | 3.58×10¹⁷ |

With four different tenths of the k-points left out of the fit, the mean S at 300 K and 10¹⁹ holes per cm³ is +411.1, +411.3, +410.4 and +410.8.

With electrons, which are too heavy for band transport, so that these are formal values, BoltzTraP2's sums give the following, with S in μV/K:

| T (K) | Net doping per cm³ | Fermi level into the band (eV) | S xx | S yy | S zz | Mean S | Mean S in the second model | σ/τ (S/(m s)) |
| --- | --- | --- | --- | --- | --- | --- | --- | --- |
| 300 | 10¹⁷ | −0.210 | −831 | −799 | −802 | −827 | −836 | 4.14×10¹⁴ |
| 300 | 3×10¹⁷ | −0.181 | −737 | −704 | −708 | −732 | −742 | 1.24×10¹⁵ |
| 300 | 10¹⁸ | −0.150 | −633 | −601 | −604 | −628 | −638 | 4.13×10¹⁵ |
| 300 | 3×10¹⁸ | −0.122 | −538 | −506 | −509 | −533 | −543 | 1.24×10¹⁶ |
| 300 | 10¹⁹ | −0.090 | −434 | −402 | −405 | −429 | −439 | 4.12×10¹⁶ |
| 300 | 3×10¹⁹ | −0.061 | −338 | −306 | −310 | −334 | −344 | 1.23×10¹⁷ |
| 300 | 10²⁰ | −0.027 | −231 | −200 | −205 | −226 | −238 | 3.98×10¹⁷ |
| 300 | 3×10²⁰ | +0.010 | −124 | −97 | −106 | −121 | −133 | 1.08×10¹⁸ |
| 300 | 10²¹ | +0.088 | +27 | +47 | +1 | +27 | +9 | 1.63×10¹⁸ |
| 600 | 10¹⁷ | −0.450 | −849 | −825 | −841 | −846 | −857 | 2.76×10¹⁴ |
| 600 | 3×10¹⁷ | −0.393 | −754 | −730 | −746 | −751 | −762 | 8.29×10¹⁴ |
| 600 | 10¹⁸ | −0.331 | −650 | −626 | −642 | −648 | −658 | 2.76×10¹⁵ |
| 600 | 3×10¹⁸ | −0.274 | −555 | −532 | −548 | −553 | −564 | 8.28×10¹⁵ |
| 600 | 10¹⁹ | −0.211 | −451 | −428 | −444 | −449 | −460 | 2.75×10¹⁶ |
| 600 | 3×10¹⁹ | −0.154 | −356 | −332 | −349 | −354 | −364 | 8.18×10¹⁶ |
| 600 | 10²⁰ | −0.088 | −250 | −226 | −243 | −247 | −258 | 2.64×10¹⁷ |
| 600 | 3×10²⁰ | −0.021 | −148 | −123 | −145 | −146 | −158 | 7.11×10¹⁷ |
| 600 | 10²¹ | +0.090 | −35 | +6 | −37 | −32 | −44 | 1.46×10¹⁸ |
| 900 | 10¹⁷ | −0.699 | −862 | −852 | −863 | −861 | −870 | 2.06×10¹⁴ |
| 900 | 3×10¹⁷ | −0.614 | −768 | −758 | −768 | −766 | −775 | 6.18×10¹⁴ |
| 900 | 10¹⁸ | −0.521 | −664 | −654 | −664 | −663 | −672 | 2.06×10¹⁵ |
| 900 | 3×10¹⁸ | −0.435 | −569 | −559 | −570 | −568 | −577 | 6.18×10¹⁵ |
| 900 | 10¹⁹ | −0.342 | −465 | −455 | −466 | −464 | −473 | 2.05×10¹⁶ |
| 900 | 3×10¹⁹ | −0.255 | −370 | −360 | −371 | −369 | −378 | 6.10×10¹⁶ |
| 900 | 10²⁰ | −0.158 | −264 | −255 | −266 | −263 | −272 | 1.97×10¹⁷ |
| 900 | 3×10²⁰ | −0.061 | −165 | −159 | −169 | −164 | −173 | 5.38×10¹⁷ |
| 900 | 10²¹ | +0.083 | −45 | −69 | −58 | −46 | −53 | 1.22×10¹⁸ |

With four different tenths of the k-points left out of the fit, the mean S at 300 K and 10¹⁹ electrons per cm³ is −428.9, −427.0, −429.7 and −429.1.

## Ordering F1-176

### From the bands alone

The Seebeck coefficient S is the mean entropy that a carrier takes with it, over its charge. It depends on how the time between collisions changes with energy, and not on its size, so with few carriers, all of one kind, the bands nearly settle it. Rigid bands are filled to each doping. Two simple models show how much it hangs on the scattering: one time for all carriers, and a rate in proportion to the density of states, as sound waves give. σ/τ is the conductivity for each second of that one time. A mean S is tr(σS)/tr σ, in which each direction counts by its conductivity, so off-diagonal terms can put it outside the three entries shown. The second model's rate can turn the sign of S, which is that model's doing and no prediction. Where heat excites about as many carriers as the doping gives, electrons and holes cancel in S, which then hangs on the gap and on the ratio of their times.

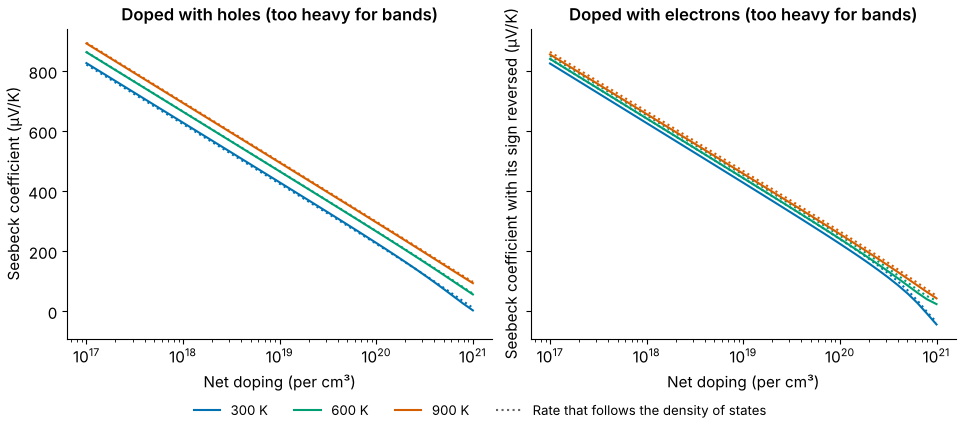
The Seebeck coefficient of ordering F1-176 of Cs5K5Rb6Tl5Au6Cl18F9 (F1) from its bands alone, for grains side by side. Solid lines give every carrier the same time between collisions, and dotted ones a rate of scattering in proportion to the density of states. Where the carriers are too heavy for bands, the values are only formal.

With holes, which are too heavy for band transport, so that these are formal values, BoltzTraP2's sums give the following, with S in μV/K:

| T (K) | Net doping per cm³ | Fermi level into the band (eV) | S xx | S yy | S zz | Mean S | Mean S in the second model | σ/τ (S/(m s)) |
| --- | --- | --- | --- | --- | --- | --- | --- | --- |
| 300 | 10¹⁷ | −0.219 | +831 | +831 | +830 | +827 | +822 | 2.10×10¹⁴ |
| 300 | 3×10¹⁷ | −0.190 | +736 | +736 | +735 | +732 | +728 | 6.30×10¹⁴ |
| 300 | 10¹⁸ | −0.159 | +632 | +632 | +631 | +629 | +624 | 2.10×10¹⁵ |
| 300 | 3×10¹⁸ | −0.131 | +537 | +537 | +537 | +534 | +529 | 6.29×10¹⁵ |
| 300 | 10¹⁹ | −0.100 | +433 | +433 | +433 | +430 | +425 | 2.09×10¹⁶ |
| 300 | 3×10¹⁹ | −0.071 | +338 | +338 | +338 | +334 | +330 | 6.18×10¹⁶ |
| 300 | 10²⁰ | −0.038 | +232 | +231 | +232 | +228 | +225 | 1.96×10¹⁷ |
| 300 | 3×10²⁰ | −0.004 | +130 | +126 | +132 | +126 | +126 | 5.01×10¹⁷ |
| 300 | 10²¹ | +0.049 | +13 | −18 | +30 | +3 | +12 | 8.45×10¹⁷ |
| 600 | 10¹⁷ | −0.475 | +868 | +855 | +875 | +863 | +864 | 1.01×10¹⁴ |
| 600 | 3×10¹⁷ | −0.418 | +774 | +760 | +780 | +769 | +770 | 3.02×10¹⁴ |
| 600 | 10¹⁸ | −0.356 | +670 | +656 | +677 | +665 | +666 | 1.01×10¹⁵ |
| 600 | 3×10¹⁸ | −0.299 | +575 | +562 | +582 | +570 | +571 | 3.02×10¹⁵ |
| 600 | 10¹⁹ | −0.236 | +471 | +458 | +478 | +466 | +467 | 1.00×10¹⁶ |
| 600 | 3×10¹⁹ | −0.179 | +376 | +362 | +383 | +371 | +372 | 2.97×10¹⁶ |
| 600 | 10²⁰ | −0.115 | +271 | +257 | +279 | +266 | +267 | 9.52×10¹⁶ |
| 600 | 3×10²⁰ | −0.053 | +174 | +156 | +182 | +168 | +170 | 2.55×10¹⁷ |
| 600 | 10²¹ | +0.030 | +64 | +33 | +76 | +57 | +59 | 5.55×10¹⁷ |
| 900 | 10¹⁷ | −0.742 | +897 | +877 | +906 | +893 | +895 | 6.29×10¹³ |
| 900 | 3×10¹⁷ | −0.657 | +803 | +782 | +812 | +798 | +800 | 1.89×10¹⁴ |
| 900 | 10¹⁸ | −0.564 | +699 | +679 | +708 | +694 | +697 | 6.29×10¹⁴ |
| 900 | 3×10¹⁸ | −0.478 | +604 | +584 | +613 | +599 | +602 | 1.88×10¹⁵ |
| 900 | 10¹⁹ | −0.385 | +500 | +480 | +509 | +496 | +498 | 6.26×10¹⁵ |
| 900 | 3×10¹⁹ | −0.299 | +405 | +385 | +415 | +401 | +403 | 1.86×10¹⁶ |
| 900 | 10²⁰ | −0.204 | +301 | +280 | +311 | +296 | +299 | 6.02×10¹⁶ |
| 900 | 3×10²⁰ | −0.113 | +205 | +182 | +215 | +200 | +203 | 1.66×10¹⁷ |
| 900 | 10²¹ | +0.001 | +99 | +68 | +112 | +94 | +98 | 4.07×10¹⁷ |

With four different tenths of the k-points left out of the fit, the mean S at 300 K and 10¹⁹ holes per cm³ is +428.9, +428.9, +429.2 and +429.6.

With electrons, which are too heavy for band transport, so that these are formal values, BoltzTraP2's sums give the following, with S in μV/K:

| T (K) | Net doping per cm³ | Fermi level into the band (eV) | S xx | S yy | S zz | Mean S | Mean S in the second model | σ/τ (S/(m s)) |
| --- | --- | --- | --- | --- | --- | --- | --- | --- |
| 300 | 10¹⁷ | −0.208 | −829 | −802 | −795 | −826 | −841 | 5.62×10¹⁴ |
| 300 | 3×10¹⁷ | −0.179 | −734 | −708 | −700 | −731 | −747 | 1.68×10¹⁵ |
| 300 | 10¹⁸ | −0.148 | −630 | −604 | −597 | −627 | −643 | 5.61×10¹⁵ |
| 300 | 3×10¹⁸ | −0.119 | −535 | −509 | −502 | −532 | −548 | 1.68×10¹⁶ |
| 300 | 10¹⁹ | −0.088 | −431 | −405 | −398 | −428 | −444 | 5.60×10¹⁶ |
| 300 | 3×10¹⁹ | −0.059 | −335 | −310 | −303 | −333 | −348 | 1.67×10¹⁷ |
| 300 | 10²⁰ | −0.024 | −228 | −205 | −198 | −225 | −241 | 5.46×10¹⁷ |
| 300 | 3×10²⁰ | +0.015 | −120 | −108 | −105 | −119 | −133 | 1.52×10¹⁸ |
| 300 | 10²¹ | +0.105 | +46 | +7 | −19 | +43 | +36 | 2.20×10¹⁸ |
| 600 | 10¹⁷ | −0.444 | −842 | −841 | −847 | −841 | −851 | 4.04×10¹⁴ |
| 600 | 3×10¹⁷ | −0.388 | −747 | −746 | −753 | −746 | −757 | 1.21×10¹⁵ |
| 600 | 10¹⁸ | −0.325 | −643 | −642 | −649 | −643 | −653 | 4.04×10¹⁵ |
| 600 | 3×10¹⁸ | −0.268 | −549 | −547 | −554 | −548 | −558 | 1.21×10¹⁶ |
| 600 | 10¹⁹ | −0.206 | −444 | −444 | −450 | −444 | −454 | 4.02×10¹⁶ |
| 600 | 3×10¹⁹ | −0.148 | −349 | −349 | −356 | −348 | −359 | 1.20×10¹⁷ |
| 600 | 10²⁰ | −0.082 | −242 | −243 | −252 | −242 | −252 | 3.87×10¹⁷ |
| 600 | 3×10²⁰ | −0.012 | −139 | −145 | −157 | −138 | −148 | 1.05×10¹⁸ |
| 600 | 10²¹ | +0.108 | −25 | −27 | −54 | −24 | −35 | 2.02×10¹⁸ |
| 900 | 10¹⁷ | −0.690 | −856 | −870 | −875 | −856 | −865 | 3.09×10¹⁴ |
| 900 | 3×10¹⁷ | −0.605 | −761 | −776 | −781 | −761 | −770 | 9.27×10¹⁴ |
| 900 | 10¹⁸ | −0.512 | −657 | −672 | −677 | −657 | −666 | 3.09×10¹⁵ |
| 900 | 3×10¹⁸ | −0.426 | −563 | −577 | −582 | −563 | −571 | 9.26×10¹⁵ |
| 900 | 10¹⁹ | −0.333 | −459 | −473 | −478 | −459 | −467 | 3.08×10¹⁶ |
| 900 | 3×10¹⁹ | −0.246 | −363 | −379 | −384 | −363 | −372 | 9.15×10¹⁶ |
| 900 | 10²⁰ | −0.148 | −258 | −274 | −279 | −258 | −267 | 2.96×10¹⁷ |
| 900 | 3×10²⁰ | −0.049 | −158 | −178 | −183 | −158 | −167 | 8.05×10¹⁷ |
| 900 | 10²¹ | +0.104 | −43 | −77 | −70 | −43 | −52 | 1.79×10¹⁸ |

With four different tenths of the k-points left out of the fit, the mean S at 300 K and 10¹⁹ electrons per cm³ is −427.6, −426.6, −428.5 and −428.1.

### Limits

The error bar on a Seebeck coefficient from the bands alone is its largest change when a tenth of the k-points is left out of the fit. That covers the sampling alone, and not the functional or the model. Spin–orbit coupling is left out of F1-1 and F1-176, though heavy elements make up much of a band edge in the run that relaxed the cell, so that side's mass is uncertain. No power factor of F1-1 is given for holes. The holes' conductivity mass is over 3 electron masses, so they would go only about an atomic spacing between collisions, and band transport doesn't describe them. No power factor of F1-1 is given for electrons. The electrons' conductivity mass is over 3 electron masses, so they would go only about an atomic spacing between collisions, and band transport doesn't describe them. The holes are so heavy that they may hop, and the Seebeck coefficient of a band then doesn't apply. The electrons are so heavy that they may hop, and the Seebeck coefficient of a band then doesn't apply. The bands are taken as rigid, and as they are at 0 K. Whether the crystal can be doped so far, or survives these temperatures, isn't decided here.
